# Local structure and the atoms' vibrations: Na2Li2TiSiF12, polymorph S40

The nominal charges in Na2Li2TiSiF12 are Na +1, Li +1, Ti +4, Si +4 and F -1.

The phonons here are calculated in the learned interatomic potential that was used for the structure search.

Total scattering and X-ray absorption fine structure see distances between atoms, blurred by vibration. Neighbours tend to move together, so the blur is less than their separate motions would give. For two atoms joined by the unit vector d, the mean square relative displacement is σ² = d·U₁·d + d·U₂·d − 2⟨(d·u₁)(d·u₂)⟩, where U is an atom's own mean square displacement and the last term is summed over all the phonons with their phases.

## Polymorph S40

The phonons are the learned potential's, from a supercell of 504 atoms and a mesh of 12×8×6 wave vectors. Distances are those of its static structure, with no thermal expansion.

### Near contacts

Each row is a set of contacts that symmetry makes equal, in the first shell of its two elements. Two elements are listed if their shortest distance is within 1.25 times the larger of their nearest-neighbour distances. A shell ends at the widest gap in their distances that begins within 1.35 times the shortest. σ² is in Å². The last column is the share of the two atoms' separate motion at 300 K that their moving together removes.

| Pair | Length (Å) | In the primitive cell | σ² at 20 K | σ² at 100 K | σ² at 200 K | σ² at 300 K | σ² at 450 K | σ² at 600 K | Correlation |
| --- | --- | --- | --- | --- | --- | --- | --- | --- | --- |
| Li–F | 1.874 | 2 | 0.0078 | 0.0079 | 0.0090 | 0.0109 | 0.0144 | 0.0182 | 53% |
| Li–F | 1.899 | 2 | 0.0085 | 0.0087 | 0.0101 | 0.0124 | 0.0165 | 0.0211 | 54% |
| Li–F | 1.935 | 2 | 0.0088 | 0.0091 | 0.0108 | 0.0135 | 0.0182 | 0.0233 | 45% |
| Li–F | 1.968 | 2 | 0.0096 | 0.0101 | 0.0122 | 0.0155 | 0.0213 | 0.0274 | 45% |
| Li–F | 1.978 | 2 | 0.0094 | 0.0100 | 0.0123 | 0.0157 | 0.0215 | 0.0277 | 37% |
| Li–F | 1.986 | 2 | 0.0096 | 0.0102 | 0.0128 | 0.0163 | 0.0225 | 0.0290 | 39% |
| Li–F | 2.007 | 2 | 0.0104 | 0.0111 | 0.0140 | 0.0181 | 0.0251 | 0.0324 | 36% |
| Li–F | 2.016 | 2 | 0.0118 | 0.0129 | 0.0172 | 0.0229 | 0.0322 | 0.0419 | 31% |
| Li–F | 2.023 | 2 | 0.0101 | 0.0108 | 0.0136 | 0.0175 | 0.0243 | 0.0313 | 37% |
| Li–F | 2.113 | 2 | 0.0131 | 0.0152 | 0.0216 | 0.0294 | 0.0421 | 0.0551 | 14% |
| Li–F | 2.206 | 2 | 0.0129 | 0.0160 | 0.0235 | 0.0324 | 0.0465 | 0.0610 | 4% |
| Li–F | 2.206 | 2 | 0.0138 | 0.0176 | 0.0265 | 0.0369 | 0.0532 | 0.0700 | −3% |
| Na–F | 2.311 | 2 | 0.0068 | 0.0077 | 0.0108 | 0.0147 | 0.0211 | 0.0276 | 47% |
| Na–F | 2.327 | 2 | 0.0065 | 0.0077 | 0.0112 | 0.0153 | 0.0220 | 0.0288 | 36% |
| Na–F | 2.344 | 2 | 0.0070 | 0.0081 | 0.0117 | 0.0161 | 0.0232 | 0.0304 | 43% |
| Na–F | 2.351 | 2 | 0.0067 | 0.0082 | 0.0124 | 0.0172 | 0.0248 | 0.0326 | 32% |
| Na–F | 2.356 | 2 | 0.0074 | 0.0088 | 0.0130 | 0.0180 | 0.0260 | 0.0342 | 42% |
| Na–F | 2.360 | 2 | 0.0076 | 0.0088 | 0.0129 | 0.0179 | 0.0258 | 0.0339 | 42% |
| Na–F | 2.375 | 2 | 0.0073 | 0.0086 | 0.0126 | 0.0175 | 0.0252 | 0.0331 | 38% |
| Na–F | 2.403 | 2 | 0.0084 | 0.0101 | 0.0154 | 0.0215 | 0.0312 | 0.0412 | 33% |
| Na–F | 2.407 | 2 | 0.0082 | 0.0103 | 0.0162 | 0.0228 | 0.0331 | 0.0437 | 31% |
| Na–F | 2.416 | 2 | 0.0081 | 0.0096 | 0.0144 | 0.0201 | 0.0291 | 0.0383 | 30% |
| Na–F | 2.425 | 2 | 0.0077 | 0.0093 | 0.0140 | 0.0195 | 0.0283 | 0.0372 | 28% |
| Na–F | 2.428 | 2 | 0.0087 | 0.0113 | 0.0179 | 0.0253 | 0.0369 | 0.0488 | 27% |
| Na–F | 2.451 | 2 | 0.0083 | 0.0103 | 0.0159 | 0.0224 | 0.0325 | 0.0428 | 27% |
| Na–F | 2.479 | 2 | 0.0091 | 0.0114 | 0.0178 | 0.0252 | 0.0368 | 0.0485 | 22% |
| Na–F | 2.523 | 2 | 0.0089 | 0.0115 | 0.0183 | 0.0259 | 0.0378 | 0.0499 | 15% |
| Na–F | 2.546 | 2 | 0.0099 | 0.0133 | 0.0215 | 0.0307 | 0.0450 | 0.0595 | 12% |
| Si–F | 1.674 | 2 | 0.0022 | 0.0022 | 0.0022 | 0.0024 | 0.0028 | 0.0033 | 85% |
| Si–F | 1.677 | 2 | 0.0021 | 0.0022 | 0.0022 | 0.0024 | 0.0028 | 0.0033 | 84% |
| Si–F | 1.681 | 2 | 0.0022 | 0.0022 | 0.0023 | 0.0025 | 0.0029 | 0.0035 | 85% |
| Si–F | 1.683 | 2 | 0.0022 | 0.0022 | 0.0023 | 0.0025 | 0.0030 | 0.0036 | 84% |
| Si–F | 1.692 | 2 | 0.0023 | 0.0023 | 0.0024 | 0.0026 | 0.0031 | 0.0037 | 83% |
| Si–F | 1.714 | 2 | 0.0024 | 0.0024 | 0.0025 | 0.0028 | 0.0034 | 0.0041 | 82% |
| Ti–F | 1.839 | 2 | 0.0021 | 0.0021 | 0.0022 | 0.0025 | 0.0030 | 0.0036 | 85% |
| Ti–F | 1.841 | 2 | 0.0021 | 0.0021 | 0.0022 | 0.0025 | 0.0030 | 0.0037 | 85% |
| Ti–F | 1.845 | 2 | 0.0021 | 0.0021 | 0.0023 | 0.0025 | 0.0031 | 0.0037 | 85% |
| Ti–F | 1.862 | 2 | 0.0022 | 0.0022 | 0.0024 | 0.0027 | 0.0033 | 0.0040 | 84% |
| Ti–F | 1.876 | 2 | 0.0023 | 0.0024 | 0.0026 | 0.0029 | 0.0037 | 0.0046 | 82% |
| Ti–F | 1.903 | 2 | 0.0024 | 0.0025 | 0.0027 | 0.0031 | 0.0039 | 0.0049 | 81% |

Where a shell is narrow, a measurement sees its thermal σ² and the static variance of its lengths added together. By kind, and split at any gap of over 0.2 Å, these are:

| Pair | Contacts in the primitive cell | Mean length (Å) | Static variance (Å²) | Thermal σ² at 20 K (Å²) | At 300 K | Range of lengths (Å) | Range of σ² at 300 K |
| --- | --- | --- | --- | --- | --- | --- | --- |
| Li–F | 24 | 2.018 | 0.0106 | 0.0105 | 0.0201 | 1.874 to 2.206 | 0.0109 to 0.0369 |
| Na–F | 32 | 2.406 | 0.0043 | 0.0079 | 0.0206 | 2.311 to 2.546 | 0.0147 to 0.0307 |
| Si–F | 12 | 1.687 | 0.0002 | 0.0022 | 0.0025 | 1.674 to 1.714 | 0.0024 to 0.0028 |
| Ti–F | 12 | 1.861 | 0.0005 | 0.0022 | 0.0027 | 1.839 to 1.903 | 0.0025 to 0.0031 |

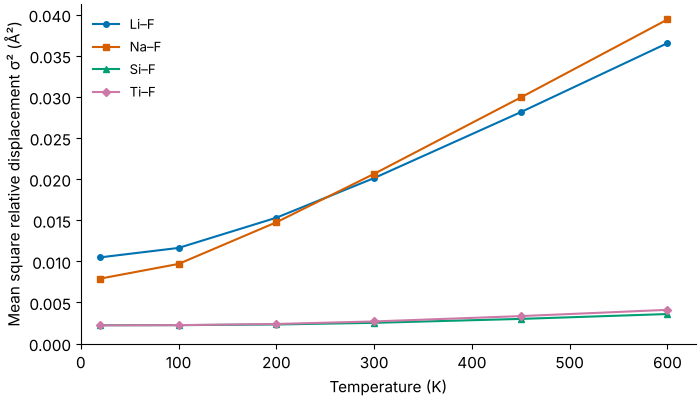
The mean σ² of each kind of near contact in S40. A stiff bond has a small value that rises slowly.

### Pair distribution

Every pair within 13.5 Å adds a Gaussian of variance σ² at its distance. With ρᵢⱼ(r) the pairs of two elements per Å and per atom, each counted from both of its atoms, ρ the atoms per Å³ and w an element's weight, G(r) = Σ wᵢ·wⱼ·ρᵢⱼ(r)/(⟨w⟩²·r) − 4πr·ρ. Here ρ = 1/10.925. For X-rays w is taken as the atomic number, and for neutrons it is the natural element's scattering length in pymatgen's table. That length is negative for Li and Ti, whose pairs with the other elements give negative peaks. At 300 K, in 1/Å²:

| r (Å) | X-rays | neutrons |
| --- | --- | --- |
| 1.20 | −1.38 | −1.38 |
| 1.30 | −1.50 | −1.50 |
| 1.40 | −1.61 | −1.61 |
| 1.50 | −1.72 | −1.72 |
| 1.60 | −0.74 | −0.71 |
| 1.70 | 2.20 | 2.09 |
| 1.80 | 1.89 | −4.11 |
| 1.90 | 2.31 | −5.48 |
| 2.00 | −1.47 | −3.49 |
| 2.10 | −1.77 | −2.80 |
| 2.20 | −1.22 | −1.47 |
| 2.30 | 0.76 | 2.65 |
| 2.40 | 2.13 | 5.84 |
| 2.50 | 0.57 | 3.17 |
| 2.60 | 0.01 | 2.88 |
| 2.70 | 0.02 | 3.55 |
| 2.80 | 0.04 | 3.90 |
| 2.90 | −0.17 | 3.47 |
| 3.00 | −0.82 | 1.84 |
| 3.10 | −1.49 | −0.21 |
| 3.20 | −1.59 | −1.80 |
| 3.30 | −0.87 | −2.18 |
| 3.40 | −0.14 | −2.24 |
| 3.50 | −0.25 | −3.38 |
| 3.60 | 0.01 | −3.21 |
| 3.70 | 0.69 | −1.70 |
| 3.80 | 0.64 | −1.19 |
| 3.90 | 0.04 | −1.11 |
| 4.00 | −0.77 | −1.35 |
| 4.10 | −1.37 | −1.45 |
| 4.20 | −1.41 | −1.07 |
| 4.30 | −0.66 | −0.41 |
| 4.40 | 0.55 | 0.41 |
| 4.50 | 1.39 | 1.26 |
| 4.60 | 1.49 | 1.71 |
| 4.70 | 0.99 | 1.56 |
| 4.80 | 0.47 | 1.48 |
| 4.90 | 0.74 | 2.02 |
| 5.00 | 1.65 | 3.14 |
| 5.10 | 1.85 | 3.90 |
| 5.20 | 0.91 | 3.22 |
| 5.30 | −0.14 | 1.41 |
| 5.40 | −0.78 | −0.48 |
| 5.50 | −1.13 | −1.72 |
| 5.60 | −1.36 | −2.25 |
| 5.70 | −1.47 | −2.47 |
| 5.80 | −1.28 | −2.35 |
| 5.90 | −0.52 | −1.74 |
| 6.00 | 0.76 | −0.89 |
| 6.10 | 1.87 | −0.31 |
| 6.20 | 1.78 | −0.46 |
| 6.30 | 0.79 | −0.86 |
| 6.40 | 0.09 | −0.82 |
| 6.50 | 0.01 | −0.38 |
| 6.60 | −0.08 | −0.04 |
| 6.70 | −0.56 | 0.06 |
| 6.80 | −1.09 | 0.21 |
| 6.90 | −1.13 | 0.48 |
| 7.00 | −0.46 | 0.95 |
| 7.10 | 0.56 | 1.82 |
| 7.20 | 1.13 | 2.48 |
| 7.30 | 0.65 | 1.98 |
| 7.40 | −0.48 | 0.83 |
| 7.50 | −1.18 | 0.09 |
| 7.60 | −1.09 | −0.24 |
| 7.70 | −0.58 | −0.63 |
| 7.80 | −0.01 | −1.22 |
| 7.90 | 0.40 | −1.54 |
| 8.00 | 0.43 | −1.44 |

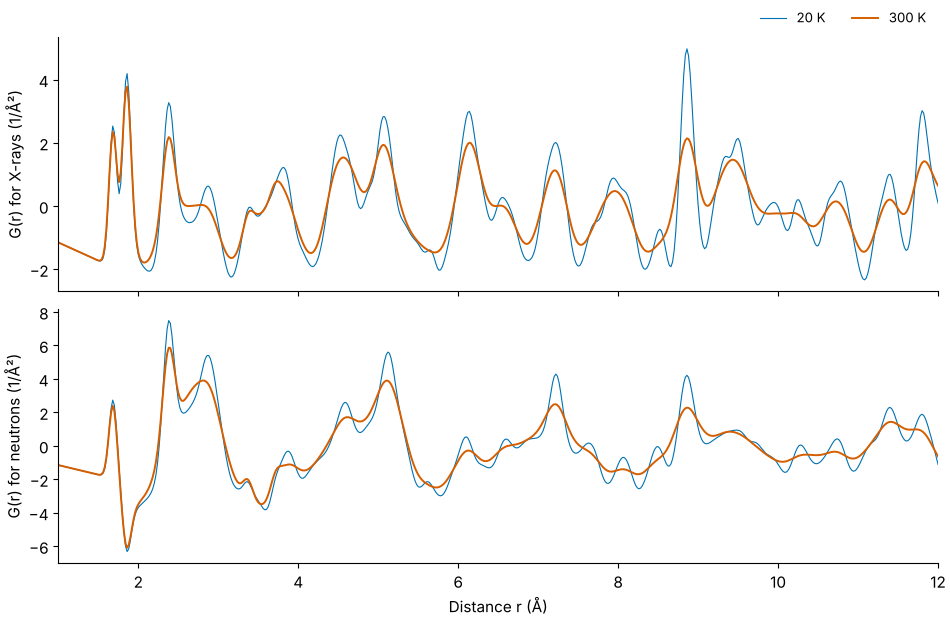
The reduced pair distribution function of S40 at 20 and 300 K, weighted for X-rays and for neutrons. The peaks' widths come from harmonic vibration alone, with no instrument's blur.

### Kinetic energies and isotopes

An atom's kinetic energy K is half of its share of every mode's energy, and its mean force constant is its mass times its mean square angular frequency. K exceeds the classical 3kT/2 by an amount that, when hot, goes as the force constant over the mass, so among one element's sites the stiffest draws the heavy isotopes most. Modes too soft to count elsewhere are given their classical energy here. For a nominal isotope one unit heavier than the element's mean mass m, whether or not it has one, ln β = (K/kT − 3/2)/(m + 1), to first order in the mass. For the first site below at 300 K that is (48.544/25.852 − 1.5)/(6.94 + 1) = 47.58×10⁻³. Between two phases at equilibrium the difference of their 1000 ln β is the vibrational part of the fractionation, per thousand. In the heaviest elements the nucleus's size matters more.

| Element | Atoms | Nearest neighbour (Å) | K at 20 K (meV) | K at 300 K | K at 600 K | Force constant (N/m) | 1000 ln β at 300 K | At 600 K |
| --- | --- | --- | --- | --- | --- | --- | --- | --- |
| Li | 2 | 1.899 | 33.646 | 48.544 | 82.671 | 57 | 47.58 | 12.46 |
| Li | 2 | 1.874 | 30.960 | 47.326 | 82.031 | 50 | 41.64 | 10.90 |
| F | 2 | 1.839 | 28.323 | 47.346 | 82.152 | 142 | 16.57 | 4.44 |
| F | 2 | 1.845 | 29.380 | 47.772 | 82.378 | 149 | 17.40 | 4.66 |
| F | 2 | 1.862 | 28.736 | 47.329 | 82.117 | 141 | 16.54 | 4.41 |
| F | 2 | 1.681 | 34.000 | 50.323 | 83.797 | 194 | 22.33 | 6.04 |
| F | 2 | 1.714 | 34.072 | 50.003 | 83.568 | 186 | 21.71 | 5.81 |
| F | 2 | 1.683 | 33.677 | 50.161 | 83.706 | 191 | 22.02 | 5.95 |
| F | 2 | 1.692 | 32.970 | 49.805 | 83.501 | 184 | 21.33 | 5.75 |
| F | 2 | 1.674 | 33.420 | 50.158 | 83.721 | 192 | 22.01 | 5.96 |
| F | 2 | 1.841 | 28.960 | 47.751 | 82.378 | 149 | 17.36 | 4.66 |
| F | 2 | 1.903 | 29.731 | 47.373 | 82.094 | 139 | 16.63 | 4.39 |
| F | 2 | 1.876 | 27.643 | 46.858 | 81.857 | 133 | 15.63 | 4.16 |
| F | 2 | 1.677 | 34.108 | 50.630 | 83.996 | 200 | 22.92 | 6.23 |
| Na | 2 | 2.311 | 15.908 | 41.206 | 78.794 | 45 | 3.91 | 1.00 |
| Na | 2 | 2.327 | 15.936 | 41.190 | 78.786 | 45 | 3.89 | 0.99 |
| Si | 2 | 1.674 | 53.992 | 64.122 | 91.939 | 674 | 33.71 | 9.56 |
| Ti | 2 | 1.839 | 35.171 | 51.755 | 84.641 | 556 | 10.27 | 2.80 |

## Limits

As a test, six supercells were drawn from the harmonic phonons' own distribution of displacements, with zero-point motion. This is the rms force that the harmonic constants miss in them, as a share of the whole, at the first of 100, 300 and 600 K where it passes 40%. A large share need not shift an element's mean frequency much.

| T (K) | All atoms of S40 | Li | F | Na | Si | Ti |
| --- | --- | --- | --- | --- | --- | --- |
| 300 | 26% | 43% | 26% | 41% | 22% | 22% |
| 600 | 43% | 65% | 43% | 64% | 28% | 30% |

The motion is harmonic, so the peaks are symmetric. These values have no error bar of their own. In S40 43% of the rms force at 600 K isn't harmonic, so its values at that temperature and above are rough. For Li in S40 43% of the rms force isn't harmonic at 300 K, so that element's motion is rough from there. No separate long-range electric term is added to the phonons, so the splitting of longitudinal from transverse optical modes is missing at Γ and rough near it.
